# Photoelasticity: K2Ca2Ge3F18, polymorph F3-1

The nominal charges in K2Ca2Ge3F18 are K +1, Ca +2, Ge +4 and F -1.

The modes are from r²SCAN+rVV10, and the response to a field from r²SCAN, in our DFT code.

A strain changes the refractive indices. The photoelastic tensor p is the slope of the inverse of ε∞ against the strain.

The relaxed cell was strained in each of the six ways, in both senses, with the atoms held at their fractional places. The stress in GPa, positive in tension, and the forces in eV/Å are from r²SCAN+rVV10 on a mesh of 6×3×2 k-points. ε∞ is from r²SCAN on a mesh of 4×2×2. Shears are engineering strains, and tensors are listed as xx, yy, zz, yz, xz and xy. Our DFT code returned:

```
strain xx +1%
stress 1.5513 0.7843 0.6629 0.0000 -0.1037 0.0000
ε∞ 2.018949 2.008845 1.983359 0.000000 0.006457 0.000000
F1 -0.09407 -0.00707 -0.07579
F2 -0.07461 0.08378 0.00460
F3 0.09204 0.01610 0.06274
F4 -0.09204 -0.01610 -0.06274
F5 0.09204 -0.01610 0.06274
F6 -0.09204 0.01610 -0.06274
F7 0.05474 -0.02723 0.05573
F8 -0.09407 0.00707 -0.07579
F9 -0.07738 0.04710 0.06233
F10 -0.07738 -0.04710 0.06233
F11 -0.05474 -0.02723 -0.05573
F12 0.15361 -0.04817 -0.05762
F13 -0.11981 -0.07432 0.02319
F14 0.07571 -0.05440 -0.05306
F15 -0.15361 0.04817 0.05762
F16 0.07461 0.08378 -0.00460
F17 -0.15361 -0.04817 0.05762
F18 0.05474 0.02723 0.05573
F19 -0.11981 0.07432 0.02319
F20 0.07571 0.05440 -0.05306
F21 0.07461 -0.08378 -0.00460
F22 0.09407 0.00707 0.07579
F23 0.09407 -0.00707 0.07579
F24 -0.05474 0.02723 -0.05573
F25 -0.10148 0.06668 0.03377
F26 0.07738 0.04710 -0.06233
F27 -0.07571 -0.05440 0.05306
F28 0.11981 -0.07432 -0.02319
F29 0.11981 0.07432 -0.02319
F30 0.07738 -0.04710 -0.06233
F31 -0.07571 0.05440 0.05306
F32 -0.10148 -0.06668 0.03377
F33 0.15361 0.04817 -0.05762
F34 -0.07461 -0.08378 0.00460
F35 0.10148 0.06668 -0.03377
F36 0.10148 -0.06668 -0.03377
K1 -0.00935 0.00398 0.00421
K2 -0.00935 -0.00398 0.00421
K3 0.00935 0.00398 -0.00421
K4 0.00935 -0.00398 -0.00421
Ca1 -0.01684 -0.00810 -0.00008
Ca2 -0.01684 0.00810 -0.00008
Ca3 0.01684 -0.00810 0.00008
Ca4 0.01684 0.00810 0.00008
Ge1 0.00000 0.00000 0.00000
Ge2 0.00000 0.00000 0.00000
Ge3 -0.03619 0.01682 -0.01400
Ge4 -0.03619 -0.01682 -0.01400
Ge5 0.03619 0.01682 0.01400
Ge6 0.03619 -0.01682 0.01400

strain xx -1%
stress -1.6384 -0.8526 -0.7188 0.0000 0.1163 0.0000
ε∞ 2.016702 2.017899 1.991439 0.000000 0.006282 0.000000
F1 0.09780 0.00747 0.08131
F2 0.07737 -0.08843 -0.00512
F3 -0.09713 -0.01760 -0.06880
F4 0.09713 0.01760 0.06880
F5 -0.09713 0.01760 -0.06880
F6 0.09713 -0.01760 0.06880
F7 -0.05645 0.02915 -0.05795
F8 0.09780 -0.00747 0.08131
F9 0.08047 -0.05035 -0.06551
F10 0.08047 0.05035 -0.06551
F11 0.05645 0.02915 0.05795
F12 -0.16419 0.05354 0.06289
F13 0.12668 0.08124 -0.02454
F14 -0.07647 0.05627 0.05472
F15 0.16419 -0.05354 -0.06289
F16 -0.07737 -0.08843 0.00512
F17 0.16419 0.05354 -0.06289
F18 -0.05645 -0.02915 -0.05795
F19 0.12668 -0.08124 -0.02454
F20 -0.07647 -0.05627 0.05472
F21 -0.07737 0.08843 0.00512
F22 -0.09780 -0.00747 -0.08131
F23 -0.09780 0.00747 -0.08131
F24 0.05645 -0.02915 0.05795
F25 0.10520 -0.07205 -0.03656
F26 -0.08047 -0.05035 0.06551
F27 0.07647 0.05627 -0.05472
F28 -0.12668 0.08124 0.02454
F29 -0.12668 -0.08124 0.02454
F30 -0.08047 0.05035 0.06551
F31 0.07647 -0.05627 -0.05472
F32 0.10520 0.07205 -0.03656
F33 -0.16419 -0.05354 0.06289
F34 0.07737 0.08843 -0.00512
F35 -0.10520 -0.07205 0.03656
F36 -0.10520 0.07205 0.03656
K1 0.01013 -0.00467 -0.00456
K2 0.01013 0.00467 -0.00456
K3 -0.01013 -0.00467 0.00456
K4 -0.01013 0.00467 0.00456
Ca1 0.01883 0.00916 0.00269
Ca2 0.01883 -0.00916 0.00269
Ca3 -0.01883 0.00916 -0.00269
Ca4 -0.01883 -0.00916 -0.00269
Ge1 0.00000 0.00000 0.00000
Ge2 0.00000 0.00000 0.00000
Ge3 0.03518 -0.01827 0.01337
Ge4 0.03518 0.01827 0.01337
Ge5 -0.03518 -0.01827 -0.01337
Ge6 -0.03518 0.01827 -0.01337

strain yy +1%
stress 0.7826 1.6476 0.6509 0.0000 -0.0245 0.0000
ε∞ 2.013689 2.014184 1.984066 0.000000 0.006115 0.000000
F1 -0.02145 -0.00970 -0.03820
F2 -0.07545 0.24080 0.01025
F3 0.04268 0.02073 0.05643
F4 -0.04268 -0.02073 -0.05643
F5 0.04268 -0.02073 0.05643
F6 -0.04268 0.02073 -0.05643
F7 0.00368 -0.07797 0.05316
F8 -0.02145 0.00970 -0.03820
F9 -0.04234 0.12358 0.07786
F10 -0.04234 -0.12358 0.07786
F11 -0.00368 -0.07797 -0.05316
F12 0.05296 -0.06151 -0.02299
F13 -0.06637 -0.13108 0.01405
F14 0.05804 -0.16143 -0.08966
F15 -0.05296 0.06151 0.02299
F16 0.07545 0.24080 -0.01025
F17 -0.05296 -0.06151 0.02299
F18 0.00368 0.07797 0.05316
F19 -0.06637 0.13108 0.01405
F20 0.05804 0.16143 -0.08966
F21 0.07545 -0.24080 -0.01025
F22 0.02145 0.00970 0.03820
F23 0.02145 -0.00970 0.03820
F24 -0.00368 0.07797 -0.05316
F25 -0.06034 0.13065 0.03938
F26 0.04234 0.12358 -0.07786
F27 -0.05804 -0.16143 0.08966
F28 0.06637 -0.13108 -0.01405
F29 0.06637 0.13108 -0.01405
F30 0.04234 -0.12358 -0.07786
F31 -0.05804 0.16143 0.08966
F32 -0.06034 -0.13065 0.03938
F33 0.05296 0.06151 -0.02299
F34 -0.07545 -0.24080 0.01025
F35 0.06034 0.13065 -0.03938
F36 0.06034 -0.13065 -0.03938
K1 -0.00700 -0.01437 0.00373
K2 -0.00700 0.01437 0.00373
K3 0.00700 -0.01437 -0.00373
K4 0.00700 0.01437 -0.00373
Ca1 -0.00424 -0.03207 0.01654
Ca2 -0.00424 0.03207 0.01654
Ca3 0.00424 -0.03207 -0.01654
Ca4 0.00424 0.03207 -0.01654
Ge1 0.00000 0.00000 0.00000
Ge2 0.00000 0.00000 0.00000
Ge3 0.01422 0.04403 0.05434
Ge4 0.01422 -0.04403 0.05434
Ge5 -0.01422 0.04403 -0.05434
Ge6 -0.01422 -0.04403 -0.05434

strain yy -1%
stress -0.8545 -1.7596 -0.7002 0.0000 0.0329 0.0000
ε∞ 2.021915 2.012580 1.990720 0.000000 0.006637 0.000000
F1 0.02182 0.00887 0.04004
F2 0.08621 -0.26071 -0.00875
F3 -0.04380 -0.01872 -0.05992
F4 0.04380 0.01872 0.05992
F5 -0.04380 0.01872 -0.05992
F6 0.04380 -0.01872 0.05992
F7 -0.00125 0.08052 -0.05427
F8 0.02182 -0.00887 0.04004
F9 0.04637 -0.13187 -0.08432
F10 0.04637 0.13187 -0.08432
F11 0.00125 0.08052 0.05427
F12 -0.05592 0.06400 0.02500
F13 0.07296 0.13979 -0.01548
F14 -0.06181 0.17060 0.09646
F15 0.05592 -0.06400 -0.02500
F16 -0.08621 -0.26071 0.00875
F17 0.05592 0.06400 -0.02500
F18 -0.00125 -0.08052 -0.05427
F19 0.07296 -0.13979 -0.01548
F20 -0.06181 -0.17060 0.09646
F21 -0.08621 0.26071 0.00875
F22 -0.02182 -0.00887 -0.04004
F23 -0.02182 0.00887 -0.04004
F24 0.00125 -0.08052 0.05427
F25 0.06734 -0.14037 -0.04296
F26 -0.04637 -0.13187 0.08432
F27 0.06181 0.17060 -0.09646
F28 -0.07296 0.13979 0.01548
F29 -0.07296 -0.13979 0.01548
F30 -0.04637 0.13187 0.08432
F31 0.06181 -0.17060 -0.09646
F32 0.06734 0.14037 -0.04296
F33 -0.05592 -0.06400 0.02500
F34 0.08621 0.26071 -0.00875
F35 -0.06734 -0.14037 0.04296
F36 -0.06734 0.14037 0.04296
K1 0.00808 0.01627 -0.00368
K2 0.00808 -0.01627 -0.00368
K3 -0.00808 0.01627 0.00368
K4 -0.00808 -0.01627 0.00368
Ca1 0.00346 0.03314 -0.01340
Ca2 0.00346 -0.03314 -0.01340
Ca3 -0.00346 0.03314 0.01340
Ca4 -0.00346 -0.03314 0.01340
Ge1 0.00000 0.00000 0.00000
Ge2 0.00000 0.00000 0.00000
Ge3 -0.01484 -0.04716 -0.05787
Ge4 -0.01484 0.04716 -0.05787
Ge5 0.01484 -0.04716 0.05787
Ge6 0.01484 0.04716 0.05787

strain zz +1%
stress 0.6600 0.6485 1.6690 0.0000 0.1144 0.0000
ε∞ 2.013734 2.009698 1.986946 0.000000 0.006655 0.000000
F1 -0.08157 -0.02283 -0.17921
F2 -0.02816 0.04139 0.01050
F3 0.06207 0.00365 0.17421
F4 -0.06207 -0.00365 -0.17421
F5 0.06207 -0.00365 0.17421
F6 -0.06207 0.00365 -0.17421
F7 0.05692 -0.05356 0.22779
F8 -0.08157 0.02283 -0.17921
F9 -0.03430 0.05470 0.15108
F10 -0.03430 -0.05470 0.15108
F11 -0.05692 -0.05356 -0.22779
F12 0.04800 -0.03479 -0.06015
F13 -0.03494 -0.02723 0.03027
F14 0.05168 -0.08396 -0.13473
F15 -0.04800 0.03479 0.06015
F16 0.02816 0.04139 -0.01050
F17 -0.04800 -0.03479 0.06015
F18 0.05692 0.05356 0.22779
F19 -0.03494 0.02723 0.03027
F20 0.05168 0.08396 -0.13473
F21 0.02816 -0.04139 -0.01050
F22 0.08157 0.02283 0.17921
F23 0.08157 -0.02283 0.17921
F24 -0.05692 0.05356 -0.22779
F25 -0.03197 0.02690 0.03608
F26 0.03430 0.05470 -0.15108
F27 -0.05168 -0.08396 0.13473
F28 0.03494 -0.02723 -0.03027
F29 0.03494 0.02723 -0.03027
F30 0.03430 -0.05470 -0.15108
F31 -0.05168 0.08396 0.13473
F32 -0.03197 -0.02690 0.03608
F33 0.04800 0.03479 -0.06015
F34 -0.02816 -0.04139 0.01050
F35 0.03197 0.02690 -0.03608
F36 0.03197 -0.02690 -0.03608
K1 0.00943 0.00907 0.00518
K2 0.00943 -0.00907 0.00518
K3 -0.00943 0.00907 -0.00518
K4 -0.00943 -0.00907 -0.00518
Ca1 0.01593 0.03173 0.01745
Ca2 0.01593 -0.03173 0.01745
Ca3 -0.01593 0.03173 -0.01745
Ca4 -0.01593 -0.03173 -0.01745
Ge1 0.00000 0.00000 0.00000
Ge2 0.00000 0.00000 0.00000
Ge3 -0.01247 -0.06630 -0.03583
Ge4 -0.01247 0.06630 -0.03583
Ge5 0.01247 -0.06630 0.03583
Ge6 0.01247 0.06630 0.03583

strain zz -1%
stress -0.7221 -0.7027 -1.7897 0.0000 -0.1360 0.0000
ε∞ 2.021859 2.016969 1.987900 0.000000 0.006101 0.000000
F1 0.09095 0.02599 0.19184
F2 0.02920 -0.04325 -0.01378
F3 -0.07008 -0.00581 -0.18447
F4 0.07008 0.00581 0.18447
F5 -0.07008 0.00581 -0.18447
F6 0.07008 -0.00581 0.18447
F7 -0.06539 0.05812 -0.24732
F8 0.09095 -0.02599 0.19184
F9 0.03544 -0.05892 -0.15665
F10 0.03544 0.05892 -0.15665
F11 0.06539 0.05812 0.24732
F12 -0.05012 0.03663 0.06200
F13 0.03427 0.02685 -0.02920
F14 -0.05446 0.09023 0.14088
F15 0.05012 -0.03663 -0.06200
F16 -0.02920 -0.04325 0.01378
F17 0.05012 0.03663 -0.06200
F18 -0.06539 -0.05812 -0.24732
F19 0.03427 -0.02685 -0.02920
F20 -0.05446 -0.09023 0.14088
F21 -0.02920 0.04325 0.01378
F22 -0.09095 -0.02599 -0.19184
F23 -0.09095 0.02599 -0.19184
F24 0.06539 -0.05812 0.24732
F25 0.03389 -0.02966 -0.03746
F26 -0.03544 -0.05892 0.15665
F27 0.05446 0.09023 -0.14088
F28 -0.03427 0.02685 0.02920
F29 -0.03427 -0.02685 0.02920
F30 -0.03544 0.05892 0.15665
F31 0.05446 -0.09023 -0.14088
F32 0.03389 0.02966 -0.03746
F33 -0.05012 -0.03663 0.06200
F34 0.02920 0.04325 -0.01378
F35 -0.03389 -0.02966 0.03746
F36 -0.03389 0.02966 0.03746
K1 -0.01033 -0.01024 -0.00441
K2 -0.01033 0.01024 -0.00441
K3 0.01033 -0.01024 0.00441
K4 0.01033 0.01024 0.00441
Ca1 -0.01496 -0.03257 -0.01524
Ca2 -0.01496 0.03257 -0.01524
Ca3 0.01496 -0.03257 0.01524
Ca4 0.01496 0.03257 0.01524
Ge1 0.00000 0.00000 0.00000
Ge2 0.00000 0.00000 0.00000
Ge3 0.01526 0.06764 0.03515
Ge4 0.01526 -0.06764 0.03515
Ge5 -0.01526 0.06764 -0.03515
Ge6 -0.01526 -0.06764 -0.03515

strain yz +2%
stress -0.0339 -0.0372 -0.0390 1.2516 0.0026 -0.1353
ε∞ 2.017835 2.013435 1.987454 0.003754 0.006386 -0.000813
F1 -0.02139 -0.07649 -0.05535
F2 0.01270 0.01758 0.08941
F3 0.02542 0.09804 0.01144
F4 -0.02542 -0.09804 -0.01144
F5 -0.02862 0.10115 -0.02041
F6 0.02862 -0.10115 0.02041
F7 -0.04366 0.09965 -0.10479
F8 0.02270 -0.07727 0.06225
F9 -0.07290 0.15807 0.11388
F10 0.07906 0.16606 -0.12534
F11 -0.04198 -0.09308 -0.10028
F12 0.04261 -0.06362 -0.06715
F13 0.03766 0.04347 -0.05672
F14 0.06010 -0.17941 -0.16967
F15 -0.04261 0.06362 0.06715
F16 0.01150 -0.02290 0.09180
F17 0.04771 0.06595 -0.06861
F18 0.04198 0.09308 0.10028
F19 -0.03505 0.03943 0.05473
F20 -0.07071 -0.19587 0.18544
F21 -0.01270 -0.01758 -0.08941
F22 0.02139 0.07649 0.05535
F23 -0.02270 0.07727 -0.06225
F24 0.04366 -0.09965 0.10479
F25 -0.04022 0.06733 0.06614
F26 -0.07906 -0.16606 0.12534
F27 0.07071 0.19587 -0.18544
F28 0.03505 -0.03943 -0.05473
F29 -0.03766 -0.04347 0.05672
F30 0.07290 -0.15807 -0.11388
F31 -0.06010 0.17941 0.16967
F32 0.04496 0.07465 -0.07065
F33 -0.04771 -0.06595 0.06861
F34 -0.01150 0.02290 -0.09180
F35 -0.04496 -0.07465 0.07065
F36 0.04022 -0.06733 -0.06614
K1 0.00581 0.00326 0.02755
K2 -0.00658 0.00276 -0.02722
K3 0.00658 -0.00276 0.02722
K4 -0.00581 -0.00326 -0.02755
Ca1 0.00610 0.04535 0.07600
Ca2 -0.01006 0.04580 -0.07846
Ca3 0.01006 -0.04580 0.07846
Ca4 -0.00610 -0.04535 -0.07600
Ge1 0.00000 0.00000 0.00000
Ge2 0.00000 0.00000 0.00000
Ge3 -0.00470 0.08262 -0.15029
Ge4 0.00667 0.08021 0.14352
Ge5 -0.00667 -0.08021 -0.14352
Ge6 0.00470 -0.08262 0.15029

strain yz -2%
stress -0.0339 -0.0372 -0.0390 -1.2516 0.0026 0.1353
ε∞ 2.017835 2.013435 1.987454 -0.003754 0.006386 0.000813
F1 0.02270 0.07727 0.06225
F2 -0.01150 -0.02290 -0.09180
F3 -0.02862 -0.10115 -0.02041
F4 0.02862 0.10115 0.02041
F5 0.02542 -0.09804 0.01144
F6 -0.02542 0.09804 -0.01144
F7 0.04198 -0.09308 0.10028
F8 -0.02139 0.07649 -0.05535
F9 0.07906 -0.16606 -0.12534
F10 -0.07290 -0.15807 0.11388
F11 0.04366 0.09965 0.10479
F12 -0.04771 0.06595 0.06861
F13 -0.03505 -0.03943 0.05473
F14 -0.07071 0.19587 0.18544
F15 0.04771 -0.06595 -0.06861
F16 -0.01270 0.01758 -0.08941
F17 -0.04261 -0.06362 0.06715
F18 -0.04366 -0.09965 -0.10479
F19 0.03766 -0.04347 -0.05672
F20 0.06010 0.17941 -0.16967
F21 0.01150 0.02290 0.09180
F22 -0.02270 -0.07727 -0.06225
F23 0.02139 -0.07649 0.05535
F24 -0.04198 0.09308 -0.10028
F25 0.04496 -0.07465 -0.07065
F26 0.07290 0.15807 -0.11388
F27 -0.06010 -0.17941 0.16967
F28 -0.03766 0.04347 0.05672
F29 0.03505 0.03943 -0.05473
F30 -0.07906 0.16606 0.12534
F31 0.07071 -0.19587 -0.18544
F32 -0.04022 -0.06733 0.06614
F33 0.04261 0.06362 -0.06715
F34 0.01270 -0.01758 0.08941
F35 0.04022 0.06733 -0.06614
F36 -0.04496 0.07465 0.07065
K1 -0.00658 -0.00276 -0.02722
K2 0.00581 -0.00326 0.02755
K3 -0.00581 0.00326 -0.02755
K4 0.00658 0.00276 0.02722
Ca1 -0.01006 -0.04580 -0.07846
Ca2 0.00610 -0.04535 0.07600
Ca3 -0.00610 0.04535 -0.07600
Ca4 0.01006 0.04580 0.07846
Ge1 0.00000 0.00000 0.00000
Ge2 0.00000 0.00000 0.00000
Ge3 0.00667 -0.08021 0.14352
Ge4 -0.00470 -0.08262 -0.15029
Ge5 0.00470 0.08262 0.15029
Ge6 -0.00667 0.08021 -0.14352

strain xz +2%
stress -0.2685 -0.0914 0.1971 0.0000 1.4160 0.0000
ε∞ 2.018063 2.013390 1.987999 0.000000 0.010452 0.000000
F1 -0.15789 -0.01079 -0.19029
F2 0.00671 0.02465 -0.05293
F3 0.13772 0.02291 0.12312
F4 -0.13772 -0.02291 -0.12312
F5 0.13772 -0.02291 0.12312
F6 -0.13772 0.02291 -0.12312
F7 0.11941 -0.06170 0.14962
F8 -0.15789 0.01079 -0.19029
F9 0.13278 -0.07593 -0.06643
F10 0.13278 0.07593 -0.06643
F11 -0.11941 -0.06170 -0.14962
F12 -0.13284 0.05540 0.09767
F13 0.06047 0.04893 -0.04993
F14 -0.10463 0.07082 0.11839
F15 0.13284 -0.05540 -0.09767
F16 -0.00671 0.02465 0.05293
F17 0.13284 0.05540 -0.09767
F18 0.11941 0.06170 0.14962
F19 0.06047 -0.04893 -0.04993
F20 -0.10463 -0.07082 0.11839
F21 -0.00671 -0.02465 0.05293
F22 0.15789 0.01079 0.19029
F23 0.15789 -0.01079 0.19029
F24 -0.11941 0.06170 -0.14962
F25 0.06525 -0.05035 -0.08445
F26 -0.13278 -0.07593 0.06643
F27 0.10463 0.07082 -0.11839
F28 -0.06047 0.04893 0.04993
F29 -0.06047 -0.04893 0.04993
F30 -0.13278 0.07593 0.06643
F31 0.10463 -0.07082 -0.11839
F32 0.06525 0.05035 -0.08445
F33 -0.13284 -0.05540 0.09767
F34 0.00671 -0.02465 -0.05293
F35 -0.06525 -0.05035 0.08445
F36 -0.06525 0.05035 0.08445
K1 0.01322 0.00739 0.01772
K2 0.01322 -0.00739 0.01772
K3 -0.01322 0.00739 -0.01772
K4 -0.01322 -0.00739 -0.01772
Ca1 0.00137 0.01971 0.01579
Ca2 0.00137 -0.01971 0.01579
Ca3 -0.00137 0.01971 -0.01579
Ca4 -0.00137 -0.01971 -0.01579
Ge1 0.00000 0.00000 0.00000
Ge2 0.00000 0.00000 0.00000
Ge3 -0.05809 0.01637 -0.11825
Ge4 -0.05809 -0.01637 -0.11825
Ge5 0.05809 0.01637 0.11825
Ge6 0.05809 -0.01637 0.11825

strain xz -2%
stress 0.1715 0.0229 -0.3036 0.0000 -1.4310 0.0000
ε∞ 2.017584 2.013365 1.986925 0.000000 0.002274 0.000000
F1 0.17390 0.01609 0.21169
F2 -0.00575 -0.02615 0.05348
F3 -0.15203 -0.02935 -0.14014
F4 0.15203 0.02935 0.14014
F5 -0.15203 0.02935 -0.14014
F6 0.15203 -0.02935 0.14014
F7 -0.12802 0.06664 -0.16599
F8 0.17390 -0.01609 0.21169
F9 -0.12599 0.07065 0.05790
F10 -0.12599 -0.07065 0.05790
F11 0.12802 0.06664 0.16599
F12 0.12524 -0.04933 -0.09685
F13 -0.05595 -0.04685 0.05142
F14 0.09934 -0.06385 -0.11011
F15 -0.12524 0.04933 0.09685
F16 0.00575 -0.02615 -0.05348
F17 -0.12524 -0.04933 0.09685
F18 -0.12802 -0.06664 -0.16599
F19 -0.05595 0.04685 0.05142
F20 0.09934 0.06385 -0.11011
F21 0.00575 0.02615 -0.05348
F22 -0.17390 -0.01609 -0.21169
F23 -0.17390 0.01609 -0.21169
F24 0.12802 -0.06664 0.16599
F25 -0.05656 0.04552 0.08096
F26 0.12599 0.07065 -0.05790
F27 -0.09934 -0.06385 0.11011
F28 0.05595 -0.04685 -0.05142
F29 0.05595 0.04685 -0.05142
F30 0.12599 -0.07065 -0.05790
F31 -0.09934 0.06385 0.11011
F32 -0.05656 -0.04552 0.08096
F33 0.12524 0.04933 -0.09685
F34 -0.00575 0.02615 0.05348
F35 0.05656 0.04552 -0.08096
F36 0.05656 -0.04552 -0.08096
K1 -0.01328 -0.00739 -0.01777
K2 -0.01328 0.00739 -0.01777
K3 0.01328 -0.00739 0.01777
K4 0.01328 0.00739 0.01777
Ca1 -0.00739 -0.02907 -0.01110
Ca2 -0.00739 0.02907 -0.01110
Ca3 0.00739 -0.02907 0.01110
Ca4 0.00739 0.02907 0.01110
Ge1 0.00000 0.00000 0.00000
Ge2 0.00000 0.00000 0.00000
Ge3 0.05917 -0.01391 0.12274
Ge4 0.05917 0.01391 0.12274
Ge5 -0.05917 -0.01391 -0.12274
Ge6 -0.05917 0.01391 -0.12274

strain xy +2%
stress -0.0578 -0.0657 -0.0337 -0.1353 0.0099 1.6823
ε∞ 2.017826 2.013378 1.987401 -0.000896 0.006376 0.003856
F1 -0.01701 -0.03564 -0.03500
F2 0.17767 -0.19591 0.01061
F3 0.04013 0.07286 0.03650
F4 -0.04013 -0.07286 -0.03650
F5 -0.04584 0.07576 -0.04170
F6 0.04584 -0.07576 0.04170
F7 -0.06383 0.00448 -0.05129
F8 0.01812 -0.03354 0.03612
F9 0.10398 -0.09550 -0.10340
F10 -0.09592 -0.08460 0.09340
F11 -0.06392 -0.00114 -0.04954
F12 -0.11194 0.12103 0.05325
F13 -0.15933 -0.15474 0.03115
F14 -0.11607 0.13134 0.07770
F15 0.11194 -0.12103 -0.05325
F16 0.16625 0.17444 0.00766
F17 -0.09857 -0.11477 0.04776
F18 0.06392 0.00114 0.04954
F19 0.17747 -0.17196 -0.03733
F20 0.11121 0.12097 -0.07204
F21 -0.17767 0.19591 -0.01061
F22 0.01701 0.03564 0.03500
F23 -0.01812 0.03354 -0.03612
F24 0.06383 -0.00448 0.05129
F25 0.13801 -0.15391 -0.05831
F26 0.09592 0.08460 -0.09340
F27 -0.11121 -0.12097 0.07204
F28 -0.17747 0.17196 0.03733
F29 0.15933 0.15474 -0.03115
F30 -0.10398 0.09550 0.10340
F31 0.11607 -0.13134 -0.07770
F32 -0.12883 -0.14002 0.05027
F33 0.09857 0.11477 -0.04776
F34 -0.16625 -0.17444 -0.00766
F35 0.12883 0.14002 -0.05027
F36 -0.13801 0.15391 0.05831
K1 0.00854 -0.02535 0.02160
K2 -0.00731 -0.02719 -0.02208
K3 0.00731 0.02719 0.02208
K4 -0.00854 0.02535 -0.02160
Ca1 -0.00350 0.03373 -0.01877
Ca2 0.01014 0.02892 0.01653
Ca3 -0.01014 -0.02892 -0.01653
Ca4 0.00350 -0.03373 0.01877
Ge1 0.00000 0.00000 0.00000
Ge2 0.00000 0.00000 0.00000
Ge3 0.02405 0.01478 -0.01165
Ge4 -0.02815 0.02473 0.00909
Ge5 0.02815 -0.02473 -0.00909
Ge6 -0.02405 -0.01478 0.01165

strain xy -2%
stress -0.0578 -0.0657 -0.0337 0.1353 0.0099 -1.6823
ε∞ 2.017826 2.013378 1.987401 0.000896 0.006376 -0.003856
F1 0.01812 0.03354 0.03612
F2 -0.16625 0.17444 -0.00766
F3 -0.04584 -0.07576 -0.04170
F4 0.04584 0.07576 0.04170
F5 0.04013 -0.07286 0.03650
F6 -0.04013 0.07286 -0.03650
F7 0.06392 -0.00114 0.04954
F8 -0.01701 0.03564 -0.03500
F9 -0.09592 0.08460 0.09340
F10 0.10398 0.09550 -0.10340
F11 0.06383 0.00448 0.05129
F12 0.09857 -0.11477 -0.04776
F13 0.17747 0.17196 -0.03733
F14 0.11121 -0.12097 -0.07204
F15 -0.09857 0.11477 0.04776
F16 -0.17767 -0.19591 -0.01061
F17 0.11194 0.12103 -0.05325
F18 -0.06383 -0.00448 -0.05129
F19 -0.15933 0.15474 0.03115
F20 -0.11607 -0.13134 0.07770
F21 0.16625 -0.17444 0.00766
F22 -0.01812 -0.03354 -0.03612
F23 0.01701 -0.03564 0.03500
F24 -0.06392 0.00114 -0.04954
F25 -0.12883 0.14002 0.05027
F26 -0.10398 -0.09550 0.10340
F27 0.11607 0.13134 -0.07770
F28 0.15933 -0.15474 -0.03115
F29 -0.17747 -0.17196 0.03733
F30 0.09592 -0.08460 -0.09340
F31 -0.11121 0.12097 0.07204
F32 0.13801 0.15391 -0.05831
F33 -0.11194 -0.12103 0.05325
F34 0.17767 0.19591 0.01061
F35 -0.13801 -0.15391 0.05831
F36 0.12883 -0.14002 -0.05027
K1 -0.00731 0.02719 -0.02208
K2 0.00854 0.02535 0.02160
K3 -0.00854 -0.02535 -0.02160
K4 0.00731 -0.02719 0.02208
Ca1 0.01014 -0.02892 0.01653
Ca2 -0.00350 -0.03373 -0.01877
Ca3 0.00350 0.03373 0.01877
Ca4 -0.01014 0.02892 -0.01653
Ge1 0.00000 0.00000 0.00000
Ge2 0.00000 0.00000 0.00000
Ge3 -0.02815 -0.02473 0.00909
Ge4 0.02405 -0.01478 -0.01165
Ge5 -0.02405 0.01478 0.01165
Ge6 0.02815 0.02473 -0.00909
```

For the strain xx, ε∞ xx has the slope (2.018949 − 2.016702)/0.02 = 0.1124. The slope of the inverse is −ε∞⁻¹ (slope) ε∞⁻¹. Here and for the indices, ε∞ is the unstrained one of the permittivity's run, from a mesh of 4×2×2, whose xx, yy, zz, yz, xz and xy are 2.0177, 2.0132, 1.9872, 0.0000, 0.0064, 0.0000. With the light's pairs xx, yy, zz, yz, xz and xy as rows and the strains as columns, and averaged over the symmetry, p with the atoms held is:

```
-0.028   0.101   0.100   0.000  -0.003   0.000
 0.112  -0.020   0.090   0.000   0.000   0.000
 0.102   0.084   0.012   0.000  -0.006   0.000
 0.000   0.000   0.000  -0.047   0.000   0.011
-0.002   0.006  -0.007   0.000  -0.051   0.000
 0.000   0.000   0.000   0.010   0.000  -0.047
```

The strain's forces shift the atoms by the inverse of the force constants times those forces, and the Raman tensors turn the shifts into a further change of ε∞, 4π/V times their product. That adds:

```
 0.151   0.123   0.111   0.000  -0.011   0.000
 0.117   0.192   0.128   0.000   0.016   0.000
 0.116   0.144   0.185   0.000   0.011   0.000
 0.000   0.000   0.000   0.037   0.000  -0.006
-0.017   0.002   0.007   0.000   0.056   0.000
 0.000   0.000   0.000  -0.004   0.000   0.057
```

So the whole tensor is:

```
 0.123   0.224   0.211   0.000  -0.013   0.000
 0.229   0.172   0.217   0.000   0.016   0.000
 0.218   0.228   0.197   0.000   0.005   0.000
 0.000   0.000   0.000  -0.010   0.000   0.006
-0.019   0.008   0.000   0.000   0.005   0.000
 0.000   0.000   0.000   0.006   0.000   0.009
```

The strain xx was repeated from a mesh of 6×3×2, which returned these values of ε∞ for its two senses:

```
2.018996 2.008885 1.983365 0.000000 0.006461 0.000000
2.016751 2.017936 1.991445 0.000000 0.006285 0.000000
```

Its largest entry is p₂₁ = 0.229. The entries with the atoms held miss the crystal's symmetry by up to 0.0000, the tests of the frequencies move the ions' part by up to 0.0002, and the Raman tensors' error by up to 0.0001. That repeat moves its column by up to 0.0000. In quadrature, and rounded up, that is ±0.001. The cutoff and the size of the strains weren't tested.

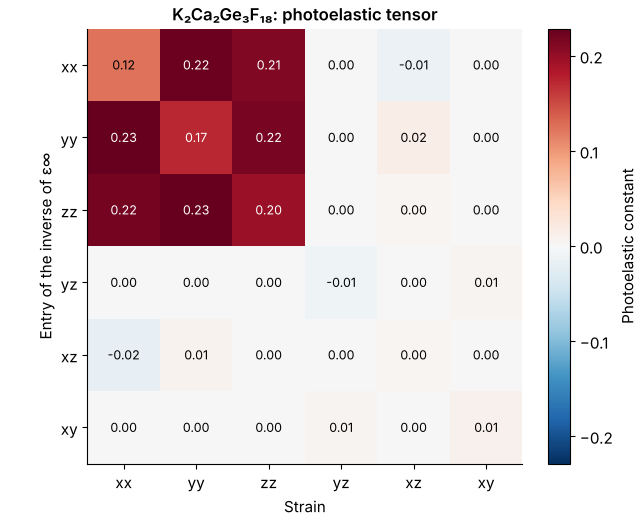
The photoelastic constants of polymorph F3-1 of K2Ca2Ge3F18, with the atoms free: the change of each entry of the inverse of ε∞ for each strain.

The same stresses and forces give the elastic constants in GPa, with the atoms free:

```
78.6  32.8  32.5   0.0  -6.3   0.0
32.8  55.2  33.5   0.0   0.7   0.0
32.5  33.5  62.9   0.0  -4.0   0.0
 0.0   0.0   0.0  22.8   0.0   0.9
-6.3   0.7  -4.0   0.0  23.3   0.0
 0.0   0.0   0.0   0.9   0.0  31.9
```

Their inverse gives the strains for a pressure of 1 GPa as -0.5476, -1.0052, -0.7873, 0.0000, -0.2564, 0.0000%. Through p, ε∞ then changes by 0.01854, 0.01919 and 0.01997 along x, y and z, and over 2n that is 0.00652, 0.00676 and 0.00708 in the index for each GPa.

Sound bends light in proportion to n⁶p²/ρv³. The density ρ is 3443 kg/m³, and the speed v of a compression along each axis, taken as √(C/ρ) with that axis's own constant, is 4777, 4003 and 4274 m/s. With the light's polarisation as rows and the sound's direction as columns, the figures in 10⁻¹⁵ s³/kg are:

```
0.33  1.86  1.36
1.14  1.10  1.43
1.00  1.85  1.14
```

That leaves out the coupling to shear waves along an axis of low symmetry.

The error bars are numerical, and rounded up. They leave out the functional's own error, which is usually the larger, and all effects of temperature.

These are this log's own runs. The modes and the unstrained crystal's tensors are from those of the earlier logs, whose wall times name their builds.

```
Our DFT code, r²SCAN+rVV10, the stress and forces of a strained cell: 50 atoms (P2_1/c at rest), 6×3×2 k-points, 500 eV, 5 s (median of 12 runs) on one NVIDIA H100 GPU
Our DFT code, r²SCAN, ε∞ of a strained cell: 50 atoms (P2_1/c at rest), 4×2×2 k-points, 500 eV, 67 s (median of 12 runs) on one NVIDIA H100 GPU; the unmoved cell's ε∞ took 4 s, but in a newer build
Our DFT code, r²SCAN, ε∞ of a strained cell, from a finer mesh: 50 atoms (P2_1/c at rest), 6×3×2 k-points, 500 eV, 129 s (median of 2 runs) on one NVIDIA H100 GPU
```
